# Optical properties: LuGa2W3, polymorph S1

LuGa2W3 is treated as an alloy, with no charges.

It is one ordered structure, in space group P21/m.



### Set-up

The cell has 24 atoms, and these vectors in Å, which fix the axes x, y and z and all fractional coordinates: a₁ = (0.0000, -4.4079, 0.0000); a₂ = (-6.5682, 0.0000, 0.0018); a₃ = (1.6436, 0.0000, -14.1686). The ground state is that of r²SCAN+rVV10 in VASP, at 600 eV on an 8×5×3 mesh, with 372 valence electrons.

```
       N       E                     dE             d eps       ncg     rms          rms(c)
DAV:   1    -0.142358188020E+04   -0.14236E+04   -0.17602E+03 27184   0.164E+02    0.311E+02
DAV:   2    -0.291802498577E+04   -0.14944E+04   -0.51045E+04 27936   0.152E+03    0.252E+03
DAV:   3    -0.496663757204E+04   -0.20486E+04   -0.17913E+04 23912   0.338E+02    0.289E+02
DAV:   4    -0.159716995215E+04    0.33695E+04   -0.54262E+03 25392   0.260E+02    0.181E+02
DAV:   5    -0.975656348198E+03    0.62151E+03   -0.57050E+03 24320   0.154E+02    0.892E+01
DAV:   6    -0.966362555697E+03    0.92938E+01   -0.13307E+03 23360   0.787E+01    0.139E+02
DAV:   7    -0.103868043641E+04   -0.72318E+02   -0.17319E+02 23776   0.309E+01    0.145E+02
DAV:   8    -0.104340385073E+04   -0.47234E+01   -0.13122E+01 25888   0.747E+00    0.153E+02
DAV:   9    -0.104302610021E+04    0.37775E+00   -0.12549E+00 25360   0.277E+00    0.150E+02
DAV:  10    -0.102684512241E+04    0.16181E+02   -0.95563E+01 24648   0.231E+01    0.147E+02
DAV:  11    -0.965092471254E+03    0.61753E+02   -0.10683E+02 24608   0.767E+01    0.152E+02
DAV:  12    -0.938195015098E+03    0.26897E+02   -0.39179E+01 20880   0.135E+01    0.152E+02
DAV:  13    -0.923749952211E+03    0.14445E+02   -0.10035E+01 22096   0.929E+00    0.146E+02
DAV:  14    -0.913882221133E+03    0.98677E+01   -0.48863E+00 24032   0.230E+01    0.144E+02
DAV:  15    -0.897519389432E+03    0.16363E+02   -0.24201E+01 22088   0.512E+01    0.135E+02
DAV:  16    -0.889787190427E+03    0.77322E+01   -0.98852E+00 25304   0.220E+01    0.139E+02
DAV:  17    -0.887364344421E+03    0.24228E+01   -0.31792E+00 25952   0.800E+00    0.141E+02
DAV:  18    -0.885719472252E+03    0.16449E+01   -0.19006E+00 23656   0.547E+00    0.143E+02
DAV:  19    -0.883038759348E+03    0.26807E+01   -0.30263E+00 24968   0.978E+00    0.145E+02
DAV:  20    -0.880965617903E+03    0.20731E+01   -0.40322E+00 24272   0.803E+00    0.145E+02
DAV:  21    -0.881075104757E+03   -0.10949E+00   -0.13836E+00 24864   0.314E+00    0.151E+02
DAV:  22    -0.881086445358E+03   -0.11341E-01   -0.88644E-02 23640   0.834E-01    0.150E+02
DAV:  23    -0.881068133094E+03    0.18312E-01   -0.25323E-01 25120   0.441E+00    0.151E+02
DAV:  24    -0.880999072060E+03    0.69061E-01   -0.21224E-01 24488   0.465E+00    0.152E+02
DAV:  25    -0.881114824201E+03   -0.11575E+00   -0.74612E-01 23632   0.761E+00    0.160E+02
DAV:  26    -0.880869355566E+03    0.24547E+00   -0.79072E-01 25736   0.576E+00    0.165E+02
DAV:  27    -0.881012185204E+03   -0.14283E+00   -0.53227E-01 23944   0.645E+00    0.163E+02
DAV:  28    -0.881052747210E+03   -0.40562E-01   -0.18170E-01 26672   0.166E+00    0.164E+02
DAV:  29    -0.881098636253E+03   -0.45889E-01   -0.48103E-02 25680   0.115E+00    0.162E+02
DAV:  30    -0.881251028908E+03   -0.15239E+00   -0.18616E-01 25496   0.369E+00    0.166E+02
DAV:  31    -0.881296608503E+03   -0.45580E-01   -0.10980E-01 26112   0.418E+00    0.169E+02
DAV:  32    -0.881345116887E+03   -0.48508E-01   -0.54183E-02 25992   0.367E+00    0.165E+02
DAV:  33    -0.881382244988E+03   -0.37128E-01   -0.42031E-02 25576   0.235E+00    0.159E+02
DAV:  34    -0.881301721804E+03    0.80523E-01   -0.88751E-02 24672   0.191E+00    0.144E+02
DAV:  35    -0.881298741667E+03    0.29801E-02   -0.21374E-01 24344   0.418E+00    0.124E+02
DAV:  36    -0.881230911312E+03    0.67830E-01   -0.10593E-01 25984   0.139E+00    0.114E+02
DAV:  37    -0.881073880588E+03    0.15703E+00   -0.37922E-01 25456   0.485E+00    0.929E+01
DAV:  38    -0.880788473286E+03    0.28541E+00   -0.63283E-01 26152   0.865E+00    0.523E+01
DAV:  39    -0.880776299136E+03    0.12174E-01   -0.25603E-01 27648   0.486E+00    0.365E+01
DAV:  40    -0.880734691226E+03    0.41608E-01   -0.12139E-01 25648   0.324E+00    0.266E+01
DAV:  41    -0.880651394151E+03    0.83297E-01   -0.13708E-01 24168   0.247E+00    0.220E+01
DAV:  42    -0.880588324126E+03    0.63070E-01   -0.15813E-01 25072   0.286E+00    0.151E+01
DAV:  43    -0.880582527174E+03    0.57970E-02   -0.10695E-01 24448   0.248E+00    0.784E+00
DAV:  44    -0.880579404819E+03    0.31224E-02   -0.63990E-02 26664   0.135E+00    0.631E+00
DAV:  45    -0.880572726320E+03    0.66785E-02   -0.24185E-02 24800   0.841E-01    0.586E+00
DAV:  46    -0.880571470798E+03    0.12555E-02   -0.17040E-02 24600   0.122E+00    0.395E+00
DAV:  47    -0.880571440114E+03    0.30684E-04   -0.10667E-02 24800   0.159E+00    0.135E+00
DAV:  48    -0.880572648760E+03   -0.12086E-02   -0.53318E-03 24968   0.516E-01    0.114E+00
DAV:  49    -0.880572803805E+03   -0.15504E-03   -0.26649E-03 20368   0.212E-01    0.122E+00
DAV:  50    -0.880572804396E+03   -0.59082E-06   -0.40663E-04 16024   0.905E-02    0.119E+00
DAV:  51    -0.880572788539E+03    0.15857E-04   -0.11186E-04 20024   0.667E-02    0.108E+00
DAV:  52    -0.880571358041E+03    0.14305E-02   -0.13365E-03 23952   0.301E-01    0.118E+00
DAV:  53    -0.880571045224E+03    0.31282E-03   -0.72802E-04 24416   0.249E-01    0.784E-01
DAV:  54    -0.880570868211E+03    0.17701E-03   -0.25538E-04 20048   0.114E-01    0.690E-01
DAV:  55    -0.880570702505E+03    0.16571E-03   -0.18177E-04 24000   0.141E-01    0.470E-01
DAV:  56    -0.880570625221E+03    0.77284E-04   -0.70287E-04 23632   0.185E-01    0.144E-01
DAV:  57    -0.880570643682E+03   -0.18461E-04   -0.29180E-04 20704   0.120E-01    0.108E-01
DAV:  58    -0.880570562791E+03    0.80890E-04   -0.17869E-05 13568   0.899E-02    0.697E-02
DAV:  59    -0.880570475979E+03    0.86812E-04   -0.21940E-05 13544   0.112E-01    0.449E-02
DAV:  60    -0.880570450370E+03    0.25609E-04   -0.35326E-05 15896   0.353E-02    0.300E-02
DAV:  61    -0.880570454508E+03   -0.41375E-05   -0.86998E-06 10592   0.156E-02
   1 F= -.88057045E+03 E0= -.88055771E+03  d E =-.254936E-01
```

Its density was then held while many empty bands were found on other meshes. ε₂ is the sum of the squared dipoles of all the vertical transitions at each energy, broadened by Gaussians of 0.2 eV, and ε₁ follows from it by the Kramers–Kronig relation. This treats electrons and holes as independent, so it has no excitons, no local fields and no transitions that need a phonon. These are the optical run's main settings.

```
ENCUT = 600
NBANDS = 313
ISMEAR = 0
SIGMA = 0.2
METAGGA = R2SCAN
LUSE_VDW = True
BPARAM = 11.95
CPARAM = 0.0093
ICHARG = 11
LOPTICS = True
OMEGAMAX = 120
NEDOS = 12001
CSHIFT = 0.01
```

### Convergence

Bands cross the Fermi level, so there is no gap, and the free electrons screen light with a plasma energy ωp, which their velocities at the Fermi level set. The run has no spin. Magnetic order or a larger cell, which it doesn't allow, could open a gap. A run is complete up to its top band's lowest level, measured from the Fermi level, and VASP rounds the number of bands up to suit its processors.

On the 6×4×2 mesh VASP gives this tensor of ωp², in eV²:

```
 plasma frequency squared (from intraband transitions)
       5.471       0.000      -0.215
       0.000      11.613       0.000
      -0.215       0.000       1.049
```

On the 7×5×2 mesh VASP gives this tensor of ωp², in eV²:

```
 plasma frequency squared (from intraband transitions)
       9.592       0.000       0.821
       0.000       7.707       0.000
       0.821       0.000       4.166
```

On the 7×5×3 mesh VASP gives this tensor of ωp², in eV²:

```
 plasma frequency squared (from intraband transitions)
       8.562       0.000      -0.167
       0.000       6.529       0.000
      -0.167       0.000       4.600
```

| Mesh | Distinct points | Bands | Complete to (eV) | ωp² along x (eV²) | Along y | Along z |
| --- | --- | --- | --- | --- | --- | --- |
| 6×4×2 | 24 | 320 | 17.88 | 5.47 | 11.61 | 1.05 |
| 7×5×2 | 24 | 320 | 17.81 | 9.59 | 7.71 | 4.17 |
| 7×5×3 | 32 | 320 | 17.81 | 8.56 | 6.53 | 4.60 |

A metal's sums are rough, so the meshes are averaged. The free electrons add −ωp² / (ω (ω + iγ)) to the tensor, with an assumed damping γ of 0.1 eV. VASP's mean ωp² is 6.588 eV², whose root is 2.57 eV. That is rough, and its filling is smeared by 0.2 eV. The calculation of the carriers, which interpolates the bands to a far denser mesh, gave principal plasma energies of 1.665, 2.070 and 2.851 eV. Those are used from here on, along their own axes: 1.665 eV along (0.10, 0.00, 1.00), 2.070 eV along (1.00, 0.00, -0.10) and 2.851 eV along (0.00, 1.00, 0.00).

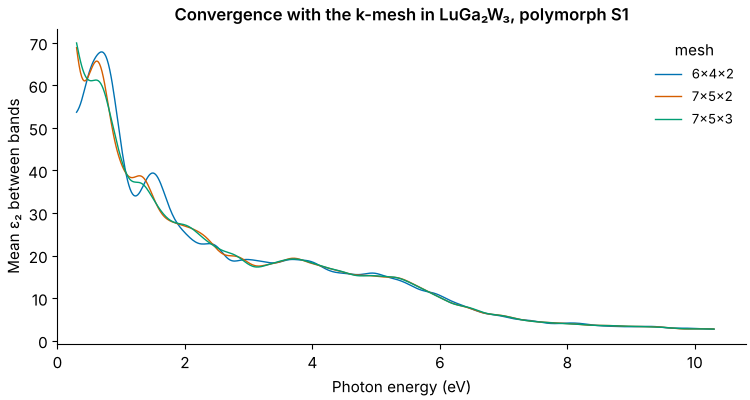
The mean ε₂ of transitions between bands on each k-mesh, as calculated, with no shift and no further smoothing.

### The spectrum

These are rows of VASP's imaginary part, every 0.1 eV and then every 0.5, on the 7×5×3 mesh, which has only the transitions between bands.

```
  frequency dependent IMAGINARY DIELECTRIC FUNCTION (independent particle, no local field effects) density-density
     E(ev)      X         Y         Z        XY        YZ        ZX
    0.100000   78.814454   51.679686   28.683843    0.000000    0.000000    3.927771
    0.200000  101.548420   72.431847   46.484517    0.000000    0.000000    3.602072
    0.300000   89.505419   66.871208   53.528549    0.000000    0.000000   -0.723310
    0.400000   78.940162   56.481053   55.295604    0.000000    0.000000   -4.073543
    0.500000   74.274575   54.843966   54.343039    0.000000    0.000000   -3.107720
    0.600000   69.107069   62.384142   52.272286    0.000000    0.000000   -0.188598
    0.700000   61.049246   68.030991   50.505026    0.000000    0.000000    1.337479
    0.800000   52.181086   63.597917   48.882063    0.000000    0.000000    1.230478
    0.900000   45.031823   53.790256   46.581648    0.000000    0.000000    0.499515
    1.000000   39.537080   45.756509   42.876940    0.000000    0.000000   -0.166145
    1.100000   35.757334   41.840656   38.556424    0.000000    0.000000   -0.275820
    1.200000   34.414587   41.843618   35.683919    0.000000    0.000000    0.120143
    1.300000   33.939701   42.719023   34.647889    0.000000    0.000000    0.610154
    1.400000   32.249082   41.025314   34.061452    0.000000    0.000000    0.849331
    1.500000   30.120822   37.077998   32.960048    0.000000    0.000000    0.608926
    1.600000   29.345354   32.592215   31.142663    0.000000    0.000000    0.023318
    1.700000   30.047893   28.213853   29.256315    0.000000    0.000000   -0.479254
    1.800000   31.022095   24.554636   28.518483    0.000000    0.000000   -0.665075
    1.900000   31.230432   22.383561   29.015606    0.000000    0.000000   -0.534031
    2.000000   30.400375   21.719514   29.526521    0.000000    0.000000   -0.172667
    2.100000   28.640617   21.680471   29.085738    0.000000    0.000000    0.168269
    2.200000   26.559478   21.583112   27.645106    0.000000    0.000000    0.232293
    2.300000   24.780090   21.465342   25.672262    0.000000    0.000000    0.101799
    2.400000   23.356046   21.237929   23.944568    0.000000    0.000000    0.031133
    2.500000   22.141585   20.535831   22.992694    0.000000    0.000000    0.048816
    2.600000   21.045837   19.781901   22.604978    0.000000    0.000000    0.016905
    2.700000   19.941271   19.677982   22.270534    0.000000    0.000000   -0.077837
    2.800000   18.776956   19.536994   21.726576    0.000000    0.000000   -0.111351
    2.900000   17.719513   18.330274   20.977169    0.000000    0.000000   -0.024405
    3.000000   17.003241   16.659993   20.144387    0.000000    0.000000    0.135627
    3.100000   16.851638   15.750604   19.448243    0.000000    0.000000    0.262923
    3.200000   17.424294   15.800062   19.039097    0.000000    0.000000    0.240223
    3.300000   18.369482   16.213095   18.993821    0.000000    0.000000    0.068047
    3.400000   18.910687   16.592643   19.467383    0.000000    0.000000   -0.108491
    3.500000   18.894858   17.061777   20.230211    0.000000    0.000000   -0.166862
    3.600000   18.925754   17.698396   20.554384    0.000000    0.000000   -0.138693
    3.700000   19.251521   18.201565   20.168944    0.000000    0.000000   -0.119362
    3.800000   19.383802   18.366067   19.504351    0.000000    0.000000   -0.105362
    3.900000   18.857878   18.417242   18.863200    0.000000    0.000000   -0.041676
    4.000000   17.842887   18.591678   18.284426    0.000000    0.000000    0.044165
    4.100000   16.854883   18.615963   17.839429    0.000000    0.000000    0.091733
    4.200000   16.255437   18.190288   17.445941    0.000000    0.000000    0.076292
    4.300000   16.119644   17.634130   16.878130    0.000000    0.000000    0.030336
    4.400000   16.210968   17.331911   16.008428    0.000000    0.000000    0.010716
    4.500000   16.116052   17.172768   15.002935    0.000000    0.000000    0.006634
    4.600000   15.722913   16.892724   14.250840    0.000000    0.000000   -0.012750
    4.700000   15.474468   16.495607   13.914670    0.000000    0.000000   -0.021950
    4.800000   15.750448   16.156526   13.821935    0.000000    0.000000   -0.002205
    4.900000   16.196936   15.862689   13.844150    0.000000    0.000000    0.019728
    5.000000   16.189350   15.540230   13.992519    0.000000    0.000000    0.025178
    5.100000   15.711314   15.412037   14.194013    0.000000    0.000000    0.011288
    5.200000   15.225452   15.593863   14.262323    0.000000    0.000000   -0.024490
    5.300000   14.880472   15.713983   14.046550    0.000000    0.000000   -0.062479
    5.400000   14.402711   15.443509   13.583342    0.000000    0.000000   -0.065275
    5.500000   13.630577   14.844233   13.080278    0.000000    0.000000   -0.015038
    5.600000   12.689153   14.043519   12.661579    0.000000    0.000000    0.050433
    5.700000   11.776386   13.044205   12.295016    0.000000    0.000000    0.072701
    5.800000   10.990445   11.864759   11.977334    0.000000    0.000000    0.045752
    5.900000   10.287536   10.653416   11.690427    0.000000    0.000000    0.008798
    6.000000    9.612262    9.614653   11.198419    0.000000    0.000000   -0.012234
    6.100000    8.977925    8.860728   10.332141    0.000000    0.000000   -0.016521
    6.200000    8.399070    8.397369    9.430770    0.000000    0.000000   -0.002085
    6.300000    7.900764    8.131540    8.925014    0.000000    0.000000    0.015957
    6.400000    7.500527    7.832628    8.714724    0.000000    0.000000    0.005643
    6.500000    7.099804    7.299754    8.431774    0.000000    0.000000   -0.020259
    6.600000    6.593395    6.615771    7.982323    0.000000    0.000000   -0.018102
    6.700000    6.055797    6.077912    7.536410    0.000000    0.000000    0.012961
    6.800000    5.633343    5.870091    7.212412    0.000000    0.000000    0.036405
    6.900000    5.348845    5.858185    6.948664    0.000000    0.000000    0.032700
    7.000000    5.109168    5.758454    6.631504    0.000000    0.000000    0.013970
    7.100000    4.863197    5.456250    6.215316    0.000000    0.000000   -0.003214
    7.200000    4.688835    5.071978    5.719148    0.000000    0.000000   -0.012519
    7.300000    4.637838    4.744661    5.214313    0.000000    0.000000   -0.012225
    7.400000    4.634806    4.477664    4.815140    0.000000    0.000000   -0.006919
    7.500000    4.616093    4.252221    4.581318    0.000000    0.000000   -0.006837
    7.600000    4.581271    4.098487    4.420625    0.000000    0.000000   -0.013006
    7.700000    4.529916    4.024243    4.208791    0.000000    0.000000   -0.010245
    7.800000    4.460650    4.022522    3.959750    0.000000    0.000000    0.005654
    7.900000    4.362297    4.102967    3.763292    0.000000    0.000000    0.019470
    8.000000    4.215656    4.227633    3.630789    0.000000    0.000000    0.019655
    8.100000    4.046198    4.292709    3.505066    0.000000    0.000000    0.008324
    8.200000    3.920453    4.235060    3.350255    0.000000    0.000000   -0.000915
    8.300000    3.868833    4.084305    3.186603    0.000000    0.000000    0.000761
    8.400000    3.874270    3.917144    3.073938    0.000000    0.000000    0.004257
    8.500000    3.904172    3.802038    3.048129    0.000000    0.000000   -0.003550
    8.600000    3.897637    3.740565    3.085786    0.000000    0.000000   -0.014740
    8.700000    3.809233    3.665486    3.136810    0.000000    0.000000   -0.013222
    8.800000    3.684979    3.563974    3.159636    0.000000    0.000000   -0.003892
    8.900000    3.601448    3.524775    3.131762    0.000000    0.000000    0.001405
    9.000000    3.575350    3.568042    3.043737    0.000000    0.000000    0.002619
    9.100000    3.602626    3.579059    2.904821    0.000000    0.000000    0.004331
    9.200000    3.682944    3.491015    2.762666    0.000000    0.000000    0.008402
    9.300000    3.768906    3.356735    2.669355    0.000000    0.000000    0.012359
    9.400000    3.776842    3.238398    2.630233    0.000000    0.000000    0.008467
    9.500000    3.653375    3.148669    2.628213    0.000000    0.000000   -0.007262
    9.600000    3.421584    3.060000    2.641471    0.000000    0.000000   -0.020653
    9.700000    3.180245    2.945753    2.642383    0.000000    0.000000   -0.013068
    9.800000    3.008447    2.833779    2.643492    0.000000    0.000000    0.007744
    9.900000    2.895941    2.776096    2.681181    0.000000    0.000000    0.017589
   10.000000    2.827868    2.779198    2.733430    0.000000    0.000000    0.013990
   10.100000    2.825872    2.803741    2.726209    0.000000    0.000000    0.007726
   10.200000    2.877140    2.807774    2.627392    0.000000    0.000000   -0.003219
   10.300000    2.945021    2.783880    2.491862    0.000000    0.000000   -0.015598
   10.500000    3.085679    2.773961    2.396593    0.000000    0.000000   -0.000343
   11.000000    2.770608    2.891871    2.209360    0.000000    0.000000    0.025381
   11.500000    2.556341    2.839348    2.224896    0.000000    0.000000   -0.027818
   12.000000    2.305223    2.148144    2.250319    0.000000    0.000000    0.026346
   12.500000    2.001847    2.006199    1.757462    0.000000    0.000000   -0.010925
   13.000000    1.599233    1.536310    1.361668    0.000000    0.000000    0.007415
   13.500000    1.463927    1.435965    1.277935    0.000000    0.000000   -0.006046
   14.000000    1.339052    1.283486    1.247012    0.000000    0.000000    0.016614
   14.500000    1.139583    1.085689    1.236371    0.000000    0.000000    0.006118
   15.000000    1.108238    1.018929    1.171512    0.000000    0.000000    0.003329
   15.500000    1.102705    1.074487    1.097789    0.000000    0.000000   -0.000112
   16.000000    0.927906    1.343435    1.298697    0.000000    0.000000    0.004286
   16.500000    1.108083    1.138788    1.292304    0.000000    0.000000   -0.005287
   17.000000    1.010737    1.153324    1.429131    0.000000    0.000000    0.002073
   17.500000    1.056149    1.125037    1.459149    0.000000    0.000000   -0.008736
```

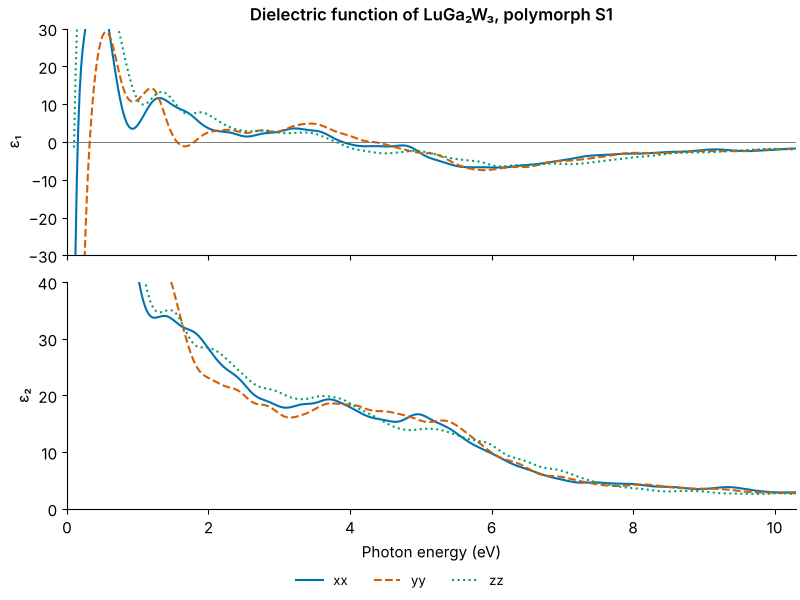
The real (top) and imaginary (bottom) diagonal parts of the dielectric tensor from independent transitions in r²SCAN+rVV10, with the free electrons' term. It is drawn from 0.1 eV, with the scales cut.

The table gives the tensor that results, in the axes above, each value as a mean over 0.02 eV. The complex index is n + ik = √ε, the absorption coefficient is α = 4πk/λ, and the reflectance face on is |(√ε − 1)/(√ε + 1)|². In the table n, k and α are those of the mean of the tensor's diagonal, and R is the mean over its three principal polarisations.

| Energy (eV) | ε₁ xx | ε₁ yy | ε₁ zz | ε₁ xz | ε₂ xx | ε₂ yy | ε₂ zz | ε₂ xz | n | k | α (1/µm) | R (%) |
| --- | --- | --- | --- | --- | --- | --- | --- | --- | --- | --- | --- | --- |
| 0.2 | 19.72 | -71.22 | 44.85 | 1.04 | 126.28 | 130.07 | 97.72 | -0.37 | 7.610 | 7.754 | 15.72 | 77.8 |
| 0.3 | 34.36 | -7.16 | 45.52 | -1.38 | 89.26 | 77.34 | 76.51 | -1.37 | 7.376 | 5.493 | 16.70 | 71.4 |
| 0.4 | 41.70 | 17.74 | 44.10 | -0.49 | 77.52 | 62.14 | 65.18 | -3.17 | 7.451 | 4.582 | 18.58 | 67.9 |
| 0.5 | 39.40 | 27.92 | 42.70 | 1.74 | 77.85 | 59.79 | 61.01 | -2.74 | 7.495 | 4.417 | 22.38 | 67.3 |
| 0.6 | 28.91 | 28.15 | 39.05 | 2.36 | 77.56 | 61.97 | 60.83 | -0.61 | 7.284 | 4.584 | 27.88 | 67.5 |
| 0.7 | 16.63 | 21.42 | 32.30 | 1.09 | 71.97 | 62.02 | 61.27 | 0.66 | 6.806 | 4.782 | 33.93 | 67.6 |
| 0.8 | 7.46 | 14.03 | 23.80 | -0.05 | 61.93 | 56.60 | 59.35 | 0.22 | 6.176 | 4.800 | 38.92 | 67.0 |
| 0.9 | 3.63 | 10.85 | 16.12 | 0.04 | 50.60 | 49.00 | 54.41 | -0.55 | 5.592 | 4.590 | 41.87 | 65.5 |
| 1.0 | 4.48 | 11.17 | 11.14 | 0.59 | 41.35 | 43.11 | 47.38 | -0.55 | 5.185 | 4.238 | 42.95 | 63.2 |
| 1.1 | 7.58 | 13.09 | 9.96 | 0.74 | 35.83 | 40.22 | 40.34 | -0.14 | 5.016 | 3.867 | 43.11 | 60.8 |
| 1.2 | 10.49 | 14.19 | 11.54 | 0.60 | 33.82 | 40.97 | 35.91 | 0.12 | 5.045 | 3.657 | 44.48 | 59.5 |
| 1.3 | 11.65 | 11.55 | 13.08 | 0.47 | 33.85 | 43.09 | 34.67 | 0.31 | 5.060 | 3.676 | 48.43 | 59.6 |
| 1.4 | 10.99 | 6.16 | 12.86 | 0.16 | 34.00 | 42.57 | 34.96 | 0.51 | 4.925 | 3.775 | 53.56 | 60.0 |
| 1.5 | 9.70 | 1.57 | 10.93 | -0.32 | 33.35 | 38.85 | 34.89 | 0.36 | 4.683 | 3.812 | 57.95 | 60.1 |
| 1.6 | 8.73 | -0.75 | 8.58 | -0.48 | 32.35 | 33.98 | 33.37 | -0.18 | 4.427 | 3.753 | 60.86 | 59.6 |
| 1.7 | 7.84 | -1.08 | 7.39 | -0.09 | 31.72 | 29.36 | 30.85 | -0.62 | 4.226 | 3.625 | 62.47 | 58.5 |
| 1.8 | 6.42 | 0.02 | 7.60 | 0.50 | 31.14 | 25.86 | 28.99 | -0.53 | 4.107 | 3.490 | 63.68 | 57.3 |
| 1.9 | 4.79 | 1.56 | 7.83 | 0.74 | 29.93 | 23.93 | 28.47 | 0.02 | 4.036 | 3.400 | 65.48 | 56.4 |
| 2.0 | 3.62 | 2.54 | 7.18 | 0.44 | 28.25 | 23.08 | 28.39 | 0.48 | 3.962 | 3.354 | 67.99 | 55.9 |
| 2.1 | 2.99 | 2.90 | 6.03 | -0.04 | 26.59 | 22.43 | 27.94 | 0.50 | 3.869 | 3.315 | 70.57 | 55.4 |
| 2.2 | 2.74 | 3.13 | 4.87 | -0.28 | 25.21 | 21.79 | 27.06 | 0.21 | 3.776 | 3.269 | 72.88 | 54.9 |
| 2.3 | 2.51 | 3.21 | 3.94 | -0.22 | 24.22 | 21.39 | 25.91 | -0.05 | 3.693 | 3.228 | 75.25 | 54.4 |
| 2.4 | 2.01 | 2.86 | 3.33 | -0.07 | 23.31 | 20.98 | 24.71 | -0.11 | 3.598 | 3.196 | 77.74 | 54.1 |
| 2.5 | 1.50 | 2.42 | 2.93 | -0.02 | 22.04 | 20.08 | 23.57 | -0.07 | 3.486 | 3.141 | 79.59 | 53.5 |
| 2.6 | 1.52 | 2.54 | 2.79 | -0.04 | 20.62 | 18.99 | 22.46 | -0.07 | 3.398 | 3.044 | 80.21 | 52.5 |
| 2.7 | 1.98 | 2.98 | 2.95 | -0.04 | 19.64 | 18.45 | 21.63 | -0.13 | 3.370 | 2.953 | 80.82 | 51.5 |
| 2.8 | 2.30 | 2.98 | 3.06 | 0.03 | 19.12 | 18.28 | 21.26 | -0.19 | 3.356 | 2.913 | 82.66 | 51.1 |
| 2.9 | 2.43 | 2.67 | 2.82 | 0.16 | 18.61 | 17.71 | 21.01 | -0.19 | 3.312 | 2.885 | 84.81 | 50.7 |
| 3.0 | 2.73 | 2.79 | 2.46 | 0.28 | 18.06 | 16.79 | 20.53 | -0.07 | 3.264 | 2.827 | 85.97 | 50.0 |
| 3.1 | 3.23 | 3.45 | 2.32 | 0.25 | 17.82 | 16.17 | 19.94 | 0.13 | 3.258 | 2.759 | 86.69 | 49.3 |
| 3.2 | 3.57 | 4.18 | 2.37 | 0.09 | 18.04 | 16.14 | 19.52 | 0.22 | 3.285 | 2.724 | 88.36 | 49.0 |
| 3.3 | 3.47 | 4.62 | 2.46 | -0.07 | 18.38 | 16.46 | 19.33 | 0.17 | 3.310 | 2.727 | 91.22 | 49.1 |
| 3.4 | 3.18 | 4.84 | 2.48 | -0.11 | 18.51 | 16.91 | 19.41 | 0.03 | 3.325 | 2.748 | 94.71 | 49.3 |
| 3.5 | 3.00 | 4.81 | 2.21 | -0.04 | 18.65 | 17.55 | 19.70 | -0.05 | 3.337 | 2.792 | 99.04 | 49.8 |
| 3.6 | 2.61 | 4.35 | 1.57 | 0.03 | 19.04 | 18.23 | 19.89 | -0.01 | 3.325 | 2.866 | 104.56 | 50.6 |
| 3.7 | 1.74 | 3.54 | 0.80 | 0.00 | 19.31 | 18.58 | 19.82 | 0.05 | 3.269 | 2.943 | 110.35 | 51.4 |
| 3.8 | 0.73 | 2.76 | 0.03 | -0.09 | 19.07 | 18.55 | 19.62 | 0.01 | 3.186 | 2.995 | 115.36 | 51.9 |
| 3.9 | -0.04 | 2.19 | -0.81 | -0.10 | 18.53 | 18.42 | 19.25 | -0.09 | 3.097 | 3.024 | 119.55 | 52.3 |
| 4.0 | -0.60 | 1.61 | -1.56 | -0.01 | 17.92 | 18.38 | 18.58 | -0.17 | 3.009 | 3.040 | 123.23 | 52.5 |
| 4.1 | -0.99 | 0.89 | -2.02 | 0.12 | 17.24 | 18.20 | 17.83 | -0.15 | 2.921 | 3.040 | 126.32 | 52.6 |
| 4.2 | -1.14 | 0.31 | -2.33 | 0.19 | 16.58 | 17.75 | 17.19 | -0.04 | 2.842 | 3.022 | 128.63 | 52.5 |
| 4.3 | -1.11 | 0.04 | -2.64 | 0.17 | 16.11 | 17.36 | 16.60 | 0.06 | 2.783 | 2.998 | 130.65 | 52.3 |
| 4.4 | -1.11 | -0.20 | -2.93 | 0.09 | 15.84 | 17.23 | 15.93 | 0.12 | 2.737 | 2.984 | 133.07 | 52.2 |
| 4.5 | -1.18 | -0.64 | -3.04 | 0.02 | 15.61 | 17.18 | 15.21 | 0.13 | 2.689 | 2.975 | 135.69 | 52.2 |
| 4.6 | -1.15 | -1.19 | -2.94 | -0.04 | 15.37 | 17.00 | 14.58 | 0.10 | 2.645 | 2.958 | 137.93 | 52.1 |
| 4.7 | -0.95 | -1.69 | -2.73 | -0.07 | 15.43 | 16.71 | 14.14 | 0.06 | 2.621 | 2.943 | 140.19 | 51.9 |
| 4.8 | -1.01 | -2.17 | -2.50 | -0.08 | 15.96 | 16.39 | 13.90 | 0.01 | 2.612 | 2.952 | 143.62 | 52.0 |
| 4.9 | -1.76 | -2.61 | -2.35 | -0.07 | 16.57 | 16.00 | 13.90 | -0.03 | 2.589 | 2.991 | 148.55 | 52.6 |
| 5.0 | -2.97 | -2.89 | -2.44 | -0.05 | 16.61 | 15.55 | 14.05 | -0.06 | 2.538 | 3.035 | 153.80 | 53.2 |
| 5.1 | -4.02 | -2.97 | -2.78 | -0.02 | 16.06 | 15.30 | 14.13 | -0.09 | 2.475 | 3.063 | 158.34 | 53.8 |
| 5.2 | -4.67 | -3.20 | -3.23 | 0.03 | 15.39 | 15.41 | 14.06 | -0.09 | 2.419 | 3.091 | 162.90 | 54.4 |
| 5.3 | -5.23 | -3.89 | -3.73 | 0.08 | 14.82 | 15.58 | 13.85 | -0.07 | 2.353 | 3.134 | 168.34 | 55.3 |
| 5.4 | -5.83 | -4.90 | -4.19 | 0.11 | 14.18 | 15.38 | 13.47 | -0.02 | 2.259 | 3.174 | 173.73 | 56.3 |
| 5.5 | -6.34 | -5.86 | -4.51 | 0.10 | 13.36 | 14.74 | 13.02 | 0.03 | 2.147 | 3.191 | 177.90 | 57.2 |
| 5.6 | -6.63 | -6.59 | -4.74 | 0.05 | 12.45 | 13.85 | 12.60 | 0.06 | 2.037 | 3.184 | 180.69 | 57.9 |
| 5.7 | -6.70 | -7.07 | -4.92 | 0.01 | 11.62 | 12.88 | 12.24 | 0.06 | 1.938 | 3.160 | 182.56 | 58.4 |
| 5.8 | -6.69 | -7.37 | -5.14 | -0.01 | 10.95 | 11.88 | 12.00 | 0.04 | 1.852 | 3.135 | 184.28 | 58.8 |
| 5.9 | -6.71 | -7.46 | -5.56 | -0.01 | 10.37 | 10.87 | 11.77 | 0.02 | 1.767 | 3.114 | 186.23 | 59.4 |
| 6.0 | -6.76 | -7.34 | -6.13 | 0.00 | 9.77 | 9.93 | 11.26 | 0.00 | 1.671 | 3.088 | 187.79 | 60.0 |
| 6.1 | -6.77 | -7.06 | -6.48 | 0.01 | 9.14 | 9.19 | 10.40 | 0.01 | 1.574 | 3.041 | 188.01 | 60.4 |
| 6.2 | -6.70 | -6.75 | -6.40 | 0.01 | 8.48 | 8.68 | 9.57 | 0.03 | 1.496 | 2.976 | 187.03 | 60.4 |
| 6.3 | -6.50 | -6.61 | -6.17 | -0.01 | 7.87 | 8.32 | 9.07 | 0.04 | 1.443 | 2.917 | 186.28 | 60.2 |
| 6.4 | -6.26 | -6.64 | -6.11 | -0.04 | 7.39 | 7.87 | 8.75 | 0.02 | 1.391 | 2.876 | 186.59 | 60.3 |
| 6.5 | -6.08 | -6.62 | -6.18 | -0.04 | 6.99 | 7.23 | 8.33 | -0.03 | 1.325 | 2.837 | 186.88 | 60.7 |
| 6.6 | -5.93 | -6.34 | -6.13 | 0.00 | 6.56 | 6.53 | 7.80 | -0.05 | 1.254 | 2.776 | 185.71 | 60.9 |
| 6.7 | -5.71 | -5.86 | -5.93 | 0.03 | 6.10 | 6.03 | 7.37 | -0.03 | 1.204 | 2.699 | 183.27 | 60.4 |
| 6.8 | -5.43 | -5.39 | -5.74 | 0.04 | 5.71 | 5.81 | 7.13 | 0.00 | 1.182 | 2.630 | 181.26 | 59.6 |
| 6.9 | -5.13 | -5.12 | -5.72 | 0.03 | 5.40 | 5.73 | 6.96 | 0.02 | 1.166 | 2.586 | 180.84 | 59.1 |
| 7.0 | -4.86 | -5.03 | -5.82 | 0.01 | 5.13 | 5.59 | 6.67 | 0.03 | 1.134 | 2.555 | 181.26 | 59.1 |
| 7.1 | -4.57 | -4.95 | -5.88 | -0.01 | 4.85 | 5.32 | 6.24 | 0.03 | 1.088 | 2.513 | 180.87 | 59.2 |
| 7.2 | -4.20 | -4.78 | -5.82 | -0.03 | 4.65 | 5.02 | 5.76 | 0.01 | 1.047 | 2.455 | 179.19 | 58.8 |
| 7.3 | -3.85 | -4.57 | -5.66 | -0.03 | 4.59 | 4.75 | 5.32 | -0.01 | 1.021 | 2.395 | 177.18 | 58.2 |
| 7.4 | -3.62 | -4.35 | -5.45 | -0.01 | 4.63 | 4.51 | 4.94 | -0.03 | 1.003 | 2.340 | 175.52 | 57.5 |
| 7.5 | -3.51 | -4.08 | -5.21 | 0.01 | 4.63 | 4.29 | 4.62 | -0.03 | 0.986 | 2.289 | 174.01 | 56.9 |
| 7.6 | -3.43 | -3.78 | -4.98 | 0.02 | 4.56 | 4.13 | 4.36 | -0.02 | 0.972 | 2.238 | 172.40 | 56.2 |
| 7.7 | -3.30 | -3.49 | -4.77 | 0.03 | 4.47 | 4.05 | 4.12 | -0.01 | 0.963 | 2.187 | 170.66 | 55.3 |
| 7.8 | -3.17 | -3.23 | -4.53 | 0.03 | 4.42 | 4.03 | 3.91 | 0.00 | 0.964 | 2.138 | 169.01 | 54.2 |
| 7.9 | -3.10 | -3.00 | -4.28 | 0.02 | 4.41 | 4.09 | 3.75 | 0.02 | 0.972 | 2.099 | 168.09 | 53.2 |
| 8.0 | -3.09 | -2.89 | -4.08 | 0.01 | 4.35 | 4.20 | 3.64 | 0.03 | 0.979 | 2.076 | 168.35 | 52.5 |
| 8.1 | -3.08 | -2.89 | -3.93 | -0.01 | 4.22 | 4.28 | 3.53 | 0.03 | 0.973 | 2.061 | 169.21 | 52.4 |
| 8.2 | -3.00 | -2.96 | -3.79 | -0.02 | 4.06 | 4.26 | 3.38 | 0.01 | 0.955 | 2.040 | 169.58 | 52.4 |
| 8.3 | -2.86 | -3.00 | -3.61 | -0.02 | 3.94 | 4.14 | 3.21 | -0.01 | 0.936 | 2.009 | 168.97 | 52.2 |
| 8.4 | -2.73 | -2.98 | -3.36 | -0.01 | 3.88 | 3.98 | 3.08 | -0.02 | 0.926 | 1.970 | 167.74 | 51.5 |
| 8.5 | -2.65 | -2.91 | -3.11 | 0.01 | 3.86 | 3.83 | 3.05 | -0.03 | 0.925 | 1.935 | 166.68 | 50.6 |
| 8.6 | -2.62 | -2.80 | -2.93 | 0.02 | 3.81 | 3.71 | 3.09 | -0.02 | 0.927 | 1.908 | 166.30 | 49.8 |
| 8.7 | -2.59 | -2.68 | -2.83 | 0.03 | 3.69 | 3.63 | 3.13 | 0.00 | 0.924 | 1.886 | 166.27 | 49.2 |
| 8.8 | -2.48 | -2.58 | -2.78 | 0.02 | 3.55 | 3.57 | 3.14 | 0.02 | 0.919 | 1.860 | 165.89 | 48.6 |
| 8.9 | -2.30 | -2.48 | -2.76 | 0.00 | 3.46 | 3.54 | 3.11 | 0.02 | 0.920 | 1.833 | 165.32 | 47.9 |
| 9.0 | -2.11 | -2.41 | -2.76 | -0.01 | 3.48 | 3.55 | 3.03 | 0.01 | 0.926 | 1.812 | 165.31 | 47.2 |
| 9.1 | -1.99 | -2.41 | -2.71 | 0.00 | 3.59 | 3.54 | 2.90 | -0.01 | 0.929 | 1.798 | 165.85 | 46.8 |
| 9.2 | -1.98 | -2.43 | -2.59 | 0.01 | 3.72 | 3.50 | 2.77 | -0.01 | 0.931 | 1.788 | 166.72 | 46.7 |
| 9.3 | -2.08 | -2.44 | -2.44 | 0.02 | 3.81 | 3.42 | 2.70 | 0.01 | 0.928 | 1.784 | 168.17 | 46.7 |
| 9.4 | -2.25 | -2.45 | -2.33 | 0.01 | 3.79 | 3.30 | 2.68 | 0.02 | 0.913 | 1.782 | 169.79 | 46.9 |
| 9.5 | -2.38 | -2.42 | -2.24 | -0.01 | 3.65 | 3.14 | 2.65 | 0.02 | 0.889 | 1.770 | 170.46 | 47.2 |
| 9.6 | -2.42 | -2.32 | -2.15 | -0.01 | 3.44 | 3.00 | 2.62 | 0.00 | 0.865 | 1.745 | 169.80 | 47.1 |
| 9.7 | -2.37 | -2.19 | -2.05 | 0.00 | 3.24 | 2.92 | 2.59 | 0.00 | 0.852 | 1.712 | 168.33 | 46.5 |
| 9.8 | -2.28 | -2.08 | -1.94 | 0.00 | 3.10 | 2.87 | 2.59 | 0.01 | 0.849 | 1.679 | 166.81 | 45.6 |
| 9.9 | -2.17 | -1.99 | -1.85 | -0.01 | 2.98 | 2.85 | 2.64 | 0.01 | 0.855 | 1.653 | 165.90 | 44.6 |
| 10.0 | -2.04 | -1.92 | -1.84 | -0.02 | 2.90 | 2.84 | 2.72 | 0.01 | 0.861 | 1.636 | 165.82 | 43.9 |
| 10.1 | -1.91 | -1.87 | -1.91 | -0.02 | 2.86 | 2.81 | 2.74 | 0.00 | 0.864 | 1.625 | 166.32 | 43.5 |
| 10.2 | -1.80 | -1.82 | -1.97 | -0.02 | 2.88 | 2.78 | 2.67 | -0.01 | 0.860 | 1.614 | 166.88 | 43.3 |
| 10.5 | -1.66 | -1.59 | -1.85 | 0.00 | 2.96 | 2.69 | 2.41 | -0.02 | 0.860 | 1.562 | 166.27 | 41.9 |
| 11.0 | -1.71 | -1.53 | -1.45 | 0.05 | 2.81 | 2.90 | 2.22 | 0.00 | 0.868 | 1.523 | 169.79 | 40.3 |
| 11.5 | -1.91 | -1.72 | -1.48 | 0.01 | 2.56 | 2.88 | 2.20 | 0.00 | 0.825 | 1.544 | 179.92 | 42.3 |
| 12.0 | -1.78 | -1.94 | -1.50 | 0.00 | 2.24 | 2.12 | 2.23 | 0.02 | 0.729 | 1.507 | 183.35 | 44.6 |
| 12.5 | -1.63 | -1.55 | -1.58 | -0.01 | 1.98 | 1.98 | 1.79 | -0.01 | 0.671 | 1.429 | 180.99 | 44.5 |
| 13.0 | -1.63 | -1.64 | -1.23 | 0.01 | 1.64 | 1.60 | 1.36 | 0.00 | 0.568 | 1.350 | 177.87 | 46.8 |
| 13.5 | -1.33 | -1.30 | -0.98 | 0.00 | 1.45 | 1.43 | 1.30 | -0.01 | 0.565 | 1.234 | 168.84 | 43.0 |
| 14.0 | -1.15 | -1.15 | -0.80 | 0.01 | 1.34 | 1.29 | 1.24 | 0.01 | 0.556 | 1.158 | 164.31 | 40.7 |
| 14.5 | -0.99 | -0.98 | -0.62 | 0.00 | 1.14 | 1.07 | 1.28 | 0.01 | 0.541 | 1.076 | 158.13 | 39.0 |
| 15.0 | -0.77 | -0.64 | -0.61 | 0.00 | 1.13 | 1.04 | 1.12 | 0.00 | 0.553 | 0.990 | 150.54 | 34.8 |
| 15.5 | -0.78 | -0.43 | -0.35 | 0.00 | 1.09 | 1.06 | 1.08 | -0.01 | 0.580 | 0.926 | 145.49 | 30.8 |
| 16.0 | -0.51 | -0.47 | -0.21 | 0.00 | 0.95 | 1.33 | 1.32 | 0.00 | 0.659 | 0.912 | 147.82 | 27.2 |
| 16.5 | -0.45 | -0.57 | -0.32 | 0.01 | 1.06 | 1.18 | 1.29 | -0.01 | 0.637 | 0.924 | 154.55 | 28.1 |
| 17.0 | -0.49 | -0.44 | -0.30 | 0.00 | 1.04 | 1.10 | 1.41 | 0.01 | 0.649 | 0.912 | 157.07 | 27.4 |
| 17.5 | -0.46 | -0.48 | -0.53 | 0.00 | 1.08 | 1.14 | 1.46 | -0.01 | 0.646 | 0.952 | 168.93 | 28.7 |

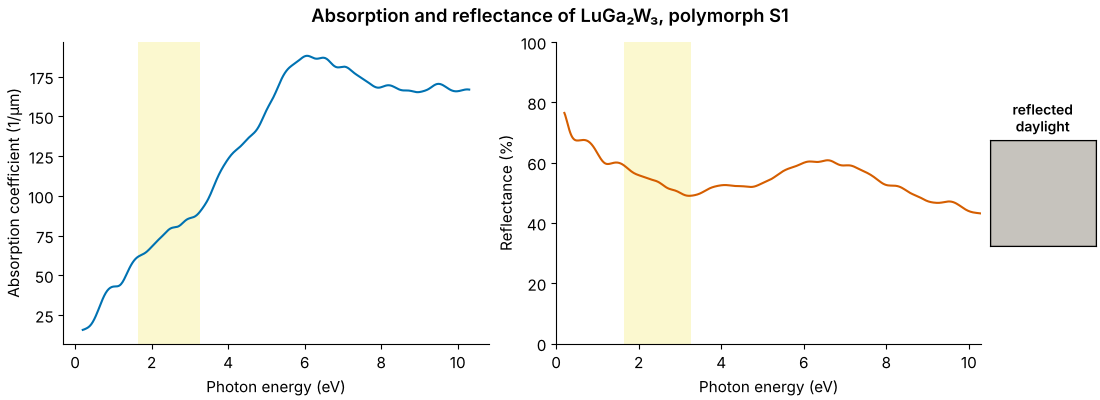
The absorption coefficient of the mean permittivity (left), and the reflectance face on as a mean over polarisations, smoothed by 0.05 eV (middle). Yellow marks the visible range. The square is the colour of reflected daylight.

Reflected daylight has the CIELAB coordinates L* 79, a* 0, b* 3, which is light grey.

### Energy loss and films

A fast electron loses energy in proportion to −Im(1/ε), which peaks at a plasmon, where ε₁ passes through zero. A peak at which ε₁ stays far from zero comes from transitions between bands, and the main plasmon can lie above the range shown. Local fields, which are left out, move such peaks.

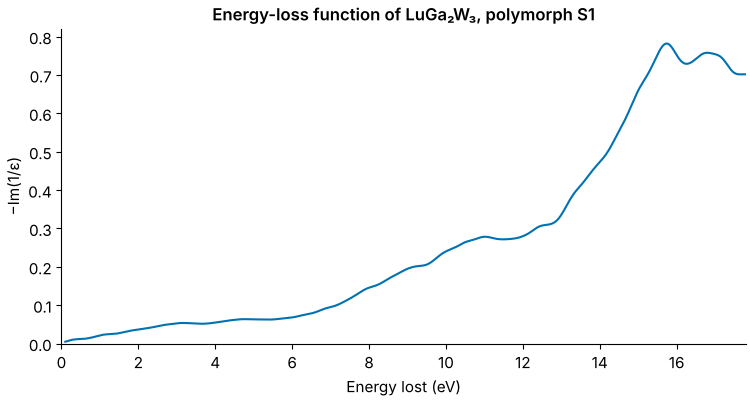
The loss function of the mean permittivity, as fast electrons would see it at small angles, smoothed by 0.1 eV.

| Peak (eV) | −Im(1/ε) | ε₁ there | ε₂ there |
| --- | --- | --- | --- |
| 15.74 | 0.78 | -0.42 | 1.11 |



A free-standing film of thickness d passes the share |(1 − r²) e^(iδ) / (1 − r² e^(2iδ))|² of the light, with r = (√ε − 1)/(√ε + 1) and δ = 2π √ε d/λ. The table gives it in %, for the mean permittivity.

| Wavelength (nm) | 5 nm | 20 nm | 50 nm |
| --- | --- | --- | --- |
| 193 | 31.3 | 2.0 | 0.0 |
| 248 | 24.8 | 2.3 | 0.0 |
| 355 | 30.1 | 5.2 | 0.3 |
| 405 | 34.5 | 6.7 | 0.6 |
| 486 | 35.1 | 6.9 | 0.7 |
| 589 | 35.3 | 7.2 | 1.0 |
| 656 | 36.3 | 7.6 | 1.2 |
| 1064 | 41.3 | 9.8 | 2.5 |
| 1550 | 38.8 | 8.6 | 2.1 |
| 2500 | 48.7 | 13.0 | 3.7 |

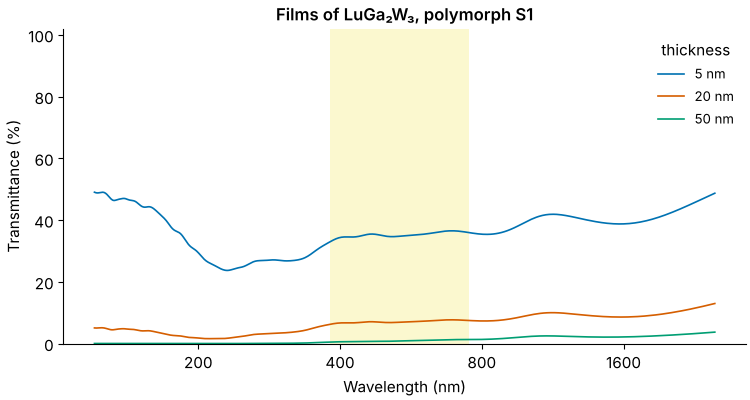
The transmittance of free-standing films of fine grains. Yellow marks the visible range.

### Error bars

Each value was found again on each mesh alone. Its error bar is their standard deviation. The meshes are close to each other, so that covers only part of the sampling's error, and not the smearing, the functional or the assumed damping. Every mesh has the carriers' plasma energies, whose own error is left out.

|  | Value | 6×4×2 | 7×5×2 | 7×5×3 | ± |
| --- | --- | --- | --- | --- | --- |
| Plasma edge along x, where ε₁ first rises through zero (eV) | 0.15 | 0.16 | 0.16 | 0.14 | 0.01 |
| Plasma edge along y, where ε₁ first rises through zero (eV) | 0.32 | 0.31 | 0.32 | 0.34 | 0.02 |
| Reflectance at 193 nm (%) | 60.4 | 61.1 | 60.3 | 59.7 | 0.7 |
| Reflectance at 450 nm (%) | 51.2 | 50.0 | 51.4 | 52.1 | 1.1 |
| Reflectance at 589 nm (%) | 55.4 | 54.9 | 55.5 | 55.6 | 0.4 |
| Reflectance at 1550 nm (%) | 67.0 | 67.6 | 66.4 | 66.0 | 0.8 |

### Limits

n, k, α, the loss function and the films use the plain mean of ε, which is rough wherever ε₁ has unlike signs along the axes.

Further known sources of error: the limited number of empty bands.
